# Thermal expansion and heat capacity: Mg3TeI10, polymorph S1

The nominal charges in Mg3TeI10 are Mg +2, Te +4 and I -1.

The phonons here are calculated in the learned interatomic potential that was used for the structure search.

A harmonic crystal doesn't expand. A real one does because its frequencies change with strain, so that straining it can lower the phonons' free energy at the cost of some elastic energy. Two routes are taken. The first expands to first order about the static structure, which gives every direction. The second finds the least of the free energy over several volumes, which also gives the bulk modulus against temperature, but it keeps the static shape of the cell at each volume. Neither includes the change of frequency that the phonons' own amplitudes bring.

## Polymorph S1

The structure (P-1, 28 atoms) was taken from DFT and relaxed again in the learned potential, since phonons need a structure at rest in the forces that are used. Its volume went from 37.150 to 36.094 Å³ per atom, a change of −2.8%, and the furthest that an atom moved within the cell was 0.035 Å. The conventional cell is then a = 7.168, b = 10.959 and c = 14.426 Å, with α = 71.0°, β = 80.5° and γ = 70.9°.

The force constants come from moving each of the 28 atoms of the primitive cell by ±0.02 Å along three axes, in a supercell of 168 atoms whose shortest repeat is 18.6 Å. On a mesh of 12×8×6 wave vectors, which avoids Γ, the frequencies reach 8.33 THz and average 3.15 THz. The lowest is 0.10 THz, so none on this mesh is imaginary.

The softest interpolated modes were calculated again in supercells that hold their wave vectors, which are given in the conventional cell's reciprocal axes.

| q | Atoms in the supercell | Lowest mode as interpolated (THz) | Calculated directly (THz) |
| --- | --- | --- | --- |
| (0, 0, 1/6) | 168 | 0.07i | 0.13 |
| (0, 0, 1/4) | 112 | 0.09i | 0.19 |

The mesh's modes are spread as follows, per atom of the crystal. Each mode is divided among the elements by their shares of its kinetic energy.

| Frequency (THz) | All | Mg | Te | I |
| --- | --- | --- | --- | --- |
| 0.00 to 0.28 | 0.0041 | 0.0002 | 0.0004 | 0.0035 |
| 0.28 to 0.56 | 0.0274 | 0.0011 | 0.0030 | 0.0233 |
| 0.56 to 0.83 | 0.0771 | 0.0026 | 0.0081 | 0.0664 |
| 0.83 to 1.11 | 0.1646 | 0.0049 | 0.0107 | 0.1490 |
| 1.11 to 1.39 | 0.1933 | 0.0054 | 0.0110 | 0.1769 |
| 1.39 to 1.67 | 0.2340 | 0.0079 | 0.0152 | 0.2110 |
| 1.67 to 1.94 | 0.2054 | 0.0118 | 0.0046 | 0.1889 |
| 1.94 to 2.22 | 0.3780 | 0.0087 | 0.0117 | 0.3576 |
| 2.22 to 2.50 | 0.2837 | 0.0073 | 0.0083 | 0.2682 |
| 2.50 to 2.78 | 0.1148 | 0.0036 | 0.0063 | 0.1049 |
| 2.78 to 3.06 | 0.2050 | 0.0047 | 0.0108 | 0.1894 |
| 3.06 to 3.33 | 0.1840 | 0.0005 | 0.0005 | 0.1830 |
| 3.33 to 3.61 | 0.0779 | 0.0018 | 0.0035 | 0.0725 |
| 3.61 to 3.89 | 0.0221 | 0.0046 | 0.0093 | 0.0082 |
| 3.89 to 4.17 | 0.0157 | 0.0024 | 0.0080 | 0.0053 |
| 4.17 to 4.45 | 0.0129 | 0.0010 | 0.0077 | 0.0043 |
| 4.45 to 4.72 | 0.0079 | 0.0010 | 0.0045 | 0.0025 |
| 4.72 to 5.00 | 0.0184 | 0.0005 | 0.0093 | 0.0086 |
| 5.00 to 5.28 | 0.1758 | 0.0908 | 0.0363 | 0.0488 |
| 5.28 to 5.56 | 0.1477 | 0.0986 | 0.0211 | 0.0280 |
| 5.56 to 5.83 | 0.0533 | 0.0353 | 0.0087 | 0.0093 |
| 5.83 to 6.11 | 0.0856 | 0.0731 | 0.0039 | 0.0086 |
| 6.11 to 6.39 | 0.0603 | 0.0468 | 0.0068 | 0.0066 |
| 6.39 to 6.67 | 0.0227 | 0.0202 | 0.0004 | 0.0021 |
| 6.67 to 6.95 | 0.0277 | 0.0253 | 0.0003 | 0.0021 |
| 6.95 to 7.22 | 0.0641 | 0.0558 | 0.0031 | 0.0051 |
| 7.22 to 7.50 | 0.0598 | 0.0553 | 0.0005 | 0.0040 |
| 7.50 to 7.78 | 0.0537 | 0.0503 | 0.0002 | 0.0032 |
| 7.78 to 8.06 | 0.0179 | 0.0167 | 0.0001 | 0.0011 |
| 8.06 to 8.33 | 0.0052 | 0.0047 | 0.0000 | 0.0005 |

### Heat capacity and entropy

With x = hν/kT, a mode adds k·x²eˣ/(eˣ − 1)² to the heat capacity, k[x/(eˣ − 1) − ln(1 − e⁻ˣ)] to the entropy, and hν/2 + kT ln(1 − e⁻ˣ) to the free energy. These are averaged over the mesh, and given per atom. The mean square frequency is 13.70 THz², which corresponds to a Debye temperature of (h/k)·√(5⟨ν²⟩/3) = 229 K.

| T (K) | Free energy (meV) | Energy (meV) | Entropy (k) | Cv (k) | Cv (J/(g K)) |
| --- | --- | --- | --- | --- | --- |
| 0 | 19.57 | 19.57 | 0.0000 | 0.0000 | 0.0000 |
| 30 | 19.10 | 20.54 | 0.5588 | 1.0078 | 0.0798 |
| 40 | 18.47 | 21.58 | 0.9013 | 1.3749 | 0.1089 |
| 50 | 17.55 | 22.89 | 1.2400 | 1.6596 | 0.1315 |
| 75 | 14.02 | 27.03 | 2.0126 | 2.1397 | 0.1695 |
| 100 | 8.96 | 31.97 | 2.6700 | 2.4201 | 0.1917 |
| 125 | 2.59 | 37.38 | 3.2299 | 2.5903 | 0.2052 |
| 150 | −4.90 | 43.08 | 3.7124 | 2.6982 | 0.2137 |
| 200 | −22.68 | 55.00 | 4.5073 | 2.8192 | 0.2233 |
| 250 | −43.52 | 67.30 | 5.1437 | 2.8807 | 0.2282 |
| 300 | −66.85 | 79.79 | 5.6722 | 2.9157 | 0.2309 |
| 350 | −92.29 | 92.40 | 6.1235 | 2.9374 | 0.2327 |
| 400 | −119.54 | 105.09 | 6.5167 | 2.9517 | 0.2338 |
| 450 | −148.38 | 117.83 | 6.8649 | 2.9616 | 0.2346 |
| 500 | −178.64 | 130.61 | 7.1774 | 2.9688 | 0.2352 |
| 600 | −242.90 | 156.23 | 7.7195 | 2.9782 | 0.2359 |
| 700 | −311.45 | 181.93 | 8.1791 | 2.9839 | 0.2364 |
| 800 | −383.69 | 207.66 | 8.5778 | 2.9876 | 0.2366 |
| 900 | −459.15 | 233.41 | 8.9299 | 2.9902 | 0.2368 |
| 1000 | −537.48 | 259.19 | 9.2450 | 2.9920 | 0.2370 |

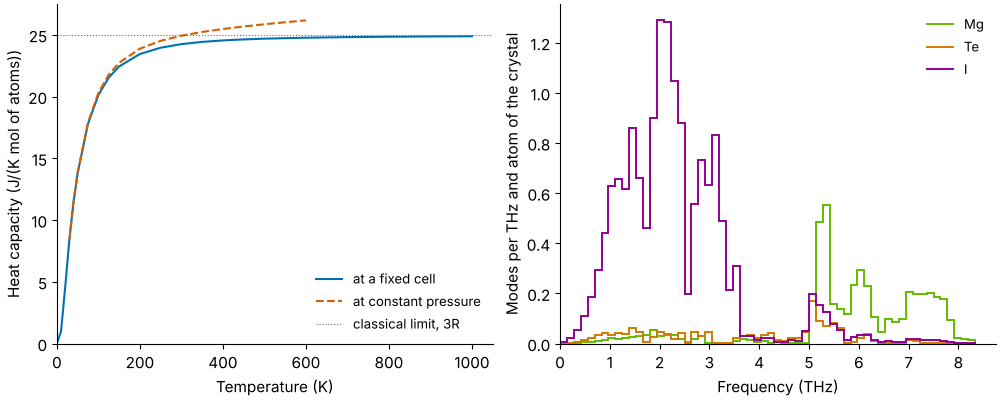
The lattice's heat capacity in S1 (left), and the density of the phonons from which it comes, divided among the elements by their shares of each mode's kinetic energy (right). The curve at constant pressure ends before the strain from warming passes 1.7% in the mean or 3% in one direction.

### Stiffness

The cell was strained by ±0.6% in each of the six Voigt directions, with shears as engineering strains, and its atoms were relaxed each time. x, y and z are the Cartesian axes in which the conventional cell's unit vectors are a = (−1.000, 0.000, 0.000), b = (−0.327, −0.945, 0.000), c = (−0.164, −0.287, 0.944). Stresses are in GPa, and positive in tension.

| Strain | xx | yy | zz | yz | xz | xy | Energy (meV/atom) | Largest shift (Å) |
| --- | --- | --- | --- | --- | --- | --- | --- | --- |
| +xx | 0.241 | 0.071 | 0.036 | 0.000 | 0.005 | 0.000 | 0.166 | 0.009 |
| −xx | −0.253 | −0.075 | −0.038 | 0.000 | −0.006 | 0.000 | 0.171 | 0.009 |
| +yy | 0.072 | 0.229 | 0.038 | 0.000 | −0.006 | 0.000 | 0.158 | 0.011 |
| −yy | −0.074 | −0.245 | −0.040 | 0.000 | 0.006 | 0.000 | 0.164 | 0.010 |
| +zz | 0.035 | 0.037 | 0.134 | 0.000 | −0.001 | 0.000 | 0.093 | 0.009 |
| −zz | −0.039 | −0.042 | −0.146 | 0.000 | 0.000 | 0.000 | 0.099 | 0.009 |
| +yz | 0.000 | 0.000 | −0.002 | 0.035 | 0.001 | −0.006 | 0.025 | 0.009 |
| −yz | 0.000 | 0.000 | −0.002 | −0.035 | 0.001 | 0.006 | 0.024 | 0.009 |
| +xz | 0.005 | −0.006 | −0.002 | 0.000 | 0.031 | 0.000 | 0.022 | 0.009 |
| −xz | −0.005 | 0.005 | −0.001 | 0.000 | −0.034 | 0.000 | 0.024 | 0.009 |
| +xy | −0.002 | −0.001 | 0.000 | −0.006 | 0.000 | 0.087 | 0.060 | 0.008 |
| −xy | −0.002 | −0.001 | 0.000 | 0.006 | 0.000 | −0.087 | 0.060 | 0.008 |

Each column of the stiffness is the difference between two such stresses over 0.012. So C₁₁ = (0.241 − (−0.253))/0.012 = 41.2 GPa. Making the matrix symmetric and giving it the relaxed structure's symmetry changes no entry by more than 0.1 GPa.

| C (GPa) | xx | yy | zz | yz | xz | xy |
| --- | --- | --- | --- | --- | --- | --- |
| xx | 41.2 | 12.2 | 6.1 | 0.0 | 0.9 | 0.0 |
| yy | 12.2 | 39.5 | 6.6 | 0.0 | −1.0 | 0.0 |
| zz | 6.1 | 6.6 | 23.3 | 0.0 | −0.1 | 0.0 |
| yz | 0.0 | 0.0 | 0.0 | 5.8 | 0.0 | −1.0 |
| xz | 0.9 | −1.0 | −0.1 | 0.0 | 5.4 | 0.0 |
| xy | 0.0 | 0.0 | 0.0 | −1.0 | 0.0 | 14.5 |

Its least eigenvalue is 5.3 GPa, so it resists every strain. Its inverse is the compliance S, and one over the sum of S's upper left nine entries is the static bulk modulus under even pressure, 15.5 GPa.

### Grüneisen parameters

The force constants were calculated again in each of the twelve strained cells. A mode with eigenvector e and angular frequency ω then has γᵢ = −⟨e|∂D/∂εᵢ|e⟩/(2ω²) = −∂ln ω/∂εᵢ, where D is the dynamical matrix, and its volume parameter is the mean of γ along x, y and z. The optical modes at Γ are these. Modes within 0.005 THz share their mean. No separate long-range electric term is added to the phonons, so the splitting of longitudinal from transverse optical modes is missing at Γ and rough near it.

| Mode | THz | Mostly | γ xx | γ yy | γ zz | γ volume |
| --- | --- | --- | --- | --- | --- | --- |
| 4 | 0.51 | I 87% | 2.48 | 2.30 | 8.69 | 4.49 |
| 5 | 0.54 | I 87% | 2.27 | 1.97 | 8.84 | 4.36 |
| 6 | 0.94 | I 92% | 2.21 | 2.04 | 3.83 | 2.69 |
| 7 | 1.08 | I 98% | 2.13 | 2.35 | 2.92 | 2.47 |
| 8 | 1.09 | I 86% | 3.72 | 2.71 | 0.86 | 2.43 |
| 9 | 1.11 | I 87% | 2.64 | 2.71 | 7.72 | 4.35 |
| 10 | 1.22 | I 99% | 2.13 | 1.69 | 1.79 | 1.87 |
| 11 | 1.28 | I 98% | 1.92 | 2.03 | 1.00 | 1.65 |
| 12 | 1.28 | I 94% | 4.85 | 3.00 | 0.88 | 2.91 |
| 13 | 1.29 | I 95% | 2.32 | 1.42 | 0.66 | 1.47 |
| 14 | 1.38 | I 89% | 0.57 | 1.93 | 1.11 | 1.20 |
| 15 | 1.41 | I 90% | 0.29 | 1.76 | 1.48 | 1.18 |
| 16 | 1.54 | I 86% | 0.85 | 1.77 | 1.28 | 1.30 |
| 17 | 1.59 | I 88% | 1.16 | 1.86 | 0.62 | 1.21 |
| 18 | 1.60 | I 81% | 1.25 | 2.25 | 1.62 | 1.71 |
| 19 | 1.62 | I 97% | 2.07 | 3.12 | 0.72 | 1.97 |
| 20 | 1.82 | I 96% | 1.39 | 0.27 | 0.72 | 0.79 |
| 21 | 1.89 | I 95% | 2.15 | 1.16 | 0.37 | 1.22 |
| 22 | 1.89 | I 96% | 0.92 | 0.04 | 0.78 | 0.58 |
| 23 | 1.91 | I 94% | 1.56 | 0.75 | 0.38 | 0.90 |
| 24 | 1.92 | I 86% | 1.56 | 0.75 | 0.38 | 0.90 |
| 25 | 1.92 | I 89% | 1.56 | 0.75 | 0.38 | 0.90 |
| 26 | 1.96 | I 96% | 0.75 | 0.93 | 1.04 | 0.91 |
| 27 | 1.96 | I 99% | 0.75 | 0.93 | 1.04 | 0.91 |
| 28 | 1.98 | I 86% | 0.33 | 0.83 | 0.80 | 0.65 |
| 29 | 2.03 | I 97% | 0.61 | 0.94 | 0.67 | 0.74 |
| 30 | 2.03 | I 84% | 0.61 | 0.94 | 0.67 | 0.74 |
| 31 | 2.05 | I 97% | 0.98 | 2.04 | 0.22 | 1.08 |
| 32 | 2.18 | I 98% | 1.53 | 0.99 | 0.85 | 1.12 |
| 33 | 2.23 | I 93% | 0.96 | 1.58 | 0.40 | 0.98 |
| 34 | 2.25 | I 91% | 0.98 | 1.57 | 0.58 | 1.04 |
| 35 | 2.26 | I 92% | 1.22 | 2.10 | 0.79 | 1.37 |
| 36 | 2.26 | I 95% | 1.22 | 2.10 | 0.79 | 1.37 |
| 37 | 2.28 | I 98% | 1.08 | 2.63 | 1.12 | 1.61 |
| 38 | 2.33 | I 95% | 1.58 | 0.37 | 1.21 | 1.06 |
| 39 | 2.35 | I 96% | 1.75 | 0.45 | 1.34 | 1.18 |
| 40 | 2.37 | I 93% | 1.05 | 0.82 | 0.88 | 0.92 |
| 41 | 2.40 | I 88% | 1.46 | 0.95 | 0.62 | 1.01 |
| 42 | 2.42 | I 98% | 1.75 | 0.08 | 0.56 | 0.80 |
| 43 | 2.43 | I 95% | 0.85 | 1.18 | 0.38 | 0.80 |
| 44 | 2.44 | I 94% | 0.65 | 1.07 | 0.49 | 0.74 |
| 45 | 2.46 | I 96% | 1.62 | 0.34 | 0.78 | 0.91 |
| 46 | 2.65 | I 77% | 0.74 | 1.18 | 0.65 | 0.85 |
| 47 | 2.70 | I 94% | 0.39 | 1.55 | 0.59 | 0.84 |
| 48 | 2.71 | I 94% | 0.43 | 1.51 | 0.63 | 0.86 |
| 49 | 2.80 | I 94% | 0.67 | 0.61 | 0.36 | 0.54 |
| 50 | 2.81 | I 93% | 0.65 | 0.61 | 0.43 | 0.57 |
| 51 | 2.93 | I 81% | 0.76 | 1.49 | 0.85 | 1.03 |
| 52 | 2.95 | I 91% | 0.76 | 0.93 | 0.81 | 0.83 |
| 53 | 2.99 | I 96% | 0.77 | 0.76 | 0.77 | 0.77 |
| 54 | 3.14 | I 100% | 0.61 | 1.05 | 0.60 | 0.76 |
| 55 | 3.14 | I 100% | 0.61 | 1.05 | 0.60 | 0.76 |
| 56 | 3.17 | I 99% | 1.43 | 0.78 | 0.47 | 0.89 |
| 57 | 3.17 | I 99% | 1.43 | 0.78 | 0.47 | 0.89 |
| 58 | 3.31 | I 100% | 0.74 | 0.72 | 0.85 | 0.77 |
| 59 | 3.43 | I 99% | 1.02 | 0.19 | 0.42 | 0.54 |
| 60 | 3.51 | I 99% | 1.04 | 0.34 | 0.51 | 0.63 |
| 61 | 3.56 | I 42% | 1.70 | 2.04 | 0.59 | 1.44 |
| 62 | 4.29 | Te 66% | 0.84 | 0.14 | 0.29 | 0.42 |
| 63 | 4.91 | I 58% | 0.00 | 0.31 | 0.35 | 0.22 |
| 64 | 5.04 | Te 50% | 0.18 | 0.48 | 0.31 | 0.33 |
| 65 | 5.13 | Mg 87% | 1.60 | 2.84 | 0.59 | 1.68 |
| 66 | 5.15 | Mg 85% | 3.43 | 1.32 | 0.58 | 1.78 |
| 67 | 5.18 | Mg 88% | 2.13 | 2.10 | 0.64 | 1.62 |
| 68 | 5.30 | Mg 90% | 2.78 | 0.41 | 0.76 | 1.32 |
| 69 | 5.31 | Mg 87% | 0.63 | 3.33 | 0.69 | 1.55 |
| 70 | 5.36 | Te 46% | 0.54 | 0.61 | 0.35 | 0.50 |
| 71 | 5.37 | Mg 86% | 0.52 | 2.80 | 0.70 | 1.34 |
| 72 | 5.51 | Te 53% | 0.14 | 0.39 | 0.31 | 0.28 |
| 73 | 5.86 | Mg 91% | 0.95 | 1.81 | 0.55 | 1.10 |
| 74 | 5.90 | Mg 91% | 0.64 | 2.20 | 0.58 | 1.14 |
| 75 | 5.90 | Mg 91% | 0.64 | 2.20 | 0.58 | 1.14 |
| 76 | 6.12 | Mg 89% | 3.58 | −0.68 | 0.38 | 1.09 |
| 77 | 6.19 | Mg 90% | 3.41 | −0.70 | 0.45 | 1.06 |
| 78 | 6.21 | Mg 65% | 0.72 | 0.97 | 0.28 | 0.65 |
| 79 | 7.02 | Mg 81% | 0.93 | 0.43 | 0.34 | 0.57 |
| 80 | 7.08 | Mg 95% | 1.04 | 1.05 | 0.33 | 0.81 |
| 81 | 7.12 | Mg 92% | 0.93 | 0.95 | 0.36 | 0.75 |
| 82 | 7.18 | Mg 94% | 0.62 | 1.26 | 0.35 | 0.74 |
| 83 | 7.22 | Mg 94% | 0.30 | 1.56 | 0.38 | 0.75 |
| 84 | 8.36 | Mg 90% | 1.16 | 1.13 | −0.04 | 0.75 |

Over the whole mesh, with the branches numbered by frequency at each wave vector:

| Branch | Range (THz) | Mean γ | Its standard deviation | Heat capacity at 300 K (k) | Mostly |
| --- | --- | --- | --- | --- | --- |
| 1 | 0.10 to 0.83 | 3.71 | 1.75 | 0.996 | I 86% |
| 2 | 0.12 to 0.88 | 3.22 | 0.63 | 0.999 | I 85% |
| 3 | 0.22 to 0.97 | 3.01 | 0.62 | 0.999 | I 87% |
| 4 | 0.42 to 1.00 | 2.81 | 0.57 | 0.998 | I 88% |
| 5 | 0.50 to 1.03 | 2.74 | 0.54 | 0.998 | I 90% |
| 6 | 0.79 to 1.13 | 2.65 | 0.53 | 0.998 | I 91% |
| 7 | 0.91 to 1.17 | 2.49 | 0.55 | 0.998 | I 91% |
| 8 | 1.01 to 1.20 | 2.12 | 0.47 | 0.997 | I 91% |
| 9 | 1.04 to 1.24 | 1.89 | 0.38 | 0.997 | I 92% |
| 10 | 1.10 to 1.29 | 1.77 | 0.32 | 0.997 | I 91% |
| 11 | 1.18 to 1.36 | 1.70 | 0.25 | 0.997 | I 91% |
| 12 | 1.22 to 1.41 | 1.70 | 0.35 | 0.996 | I 91% |
| 13 | 1.27 to 1.44 | 1.61 | 0.35 | 0.996 | I 92% |
| 14 | 1.31 to 1.47 | 1.46 | 0.21 | 0.996 | I 92% |
| 15 | 1.35 to 1.52 | 1.40 | 0.21 | 0.996 | I 90% |
| 16 | 1.41 to 1.54 | 1.39 | 0.22 | 0.995 | I 89% |
| 17 | 1.45 to 1.59 | 1.28 | 0.22 | 0.995 | I 91% |
| 18 | 1.50 to 1.61 | 1.26 | 0.15 | 0.995 | I 91% |
| 19 | 1.54 to 1.70 | 1.34 | 0.17 | 0.995 | I 89% |
| 20 | 1.58 to 1.82 | 1.22 | 0.20 | 0.994 | I 91% |
| 21 | 1.63 to 1.89 | 0.99 | 0.23 | 0.993 | I 92% |
| 22 | 1.67 to 1.91 | 0.90 | 0.23 | 0.993 | I 92% |
| 23 | 1.73 to 1.93 | 0.86 | 0.18 | 0.993 | I 92% |
| 24 | 1.78 to 1.96 | 0.95 | 0.18 | 0.993 | I 92% |
| 25 | 1.82 to 1.98 | 0.95 | 0.11 | 0.992 | I 93% |
| 26 | 1.85 to 2.01 | 0.96 | 0.15 | 0.992 | I 93% |
| 27 | 1.89 to 2.02 | 1.00 | 0.18 | 0.992 | I 95% |
| 28 | 1.91 to 2.05 | 0.99 | 0.17 | 0.991 | I 95% |
| 29 | 1.96 to 2.08 | 0.93 | 0.15 | 0.991 | I 94% |
| 30 | 1.99 to 2.12 | 1.00 | 0.21 | 0.991 | I 94% |
| 31 | 2.03 to 2.15 | 0.97 | 0.18 | 0.991 | I 93% |
| 32 | 2.06 to 2.17 | 0.89 | 0.18 | 0.991 | I 93% |
| 33 | 2.07 to 2.22 | 1.00 | 0.15 | 0.990 | I 95% |
| 34 | 2.08 to 2.24 | 0.98 | 0.21 | 0.990 | I 95% |
| 35 | 2.13 to 2.27 | 1.04 | 0.21 | 0.990 | I 96% |
| 36 | 2.14 to 2.29 | 1.05 | 0.23 | 0.990 | I 95% |
| 37 | 2.16 to 2.30 | 1.08 | 0.21 | 0.989 | I 96% |
| 38 | 2.18 to 2.33 | 1.14 | 0.21 | 0.989 | I 96% |
| 39 | 2.20 to 2.36 | 1.08 | 0.22 | 0.989 | I 96% |
| 40 | 2.25 to 2.40 | 1.07 | 0.22 | 0.988 | I 96% |
| 41 | 2.31 to 2.48 | 1.05 | 0.20 | 0.988 | I 94% |
| 42 | 2.38 to 2.50 | 1.13 | 0.10 | 0.988 | I 92% |
| 43 | 2.39 to 2.52 | 1.12 | 0.12 | 0.987 | I 92% |
| 44 | 2.42 to 2.59 | 1.10 | 0.19 | 0.987 | I 95% |
| 45 | 2.45 to 2.70 | 0.84 | 0.16 | 0.986 | I 94% |
| 46 | 2.58 to 2.77 | 0.84 | 0.10 | 0.985 | I 88% |
| 47 | 2.66 to 2.82 | 0.75 | 0.11 | 0.984 | I 91% |
| 48 | 2.69 to 2.83 | 0.70 | 0.12 | 0.984 | I 93% |
| 49 | 2.77 to 2.89 | 0.65 | 0.13 | 0.983 | I 93% |
| 50 | 2.79 to 2.92 | 0.76 | 0.16 | 0.983 | I 92% |
| 51 | 2.89 to 2.96 | 0.99 | 0.09 | 0.982 | I 87% |
| 52 | 2.95 to 2.99 | 0.76 | 0.05 | 0.981 | I 97% |
| 53 | 2.98 to 3.06 | 0.94 | 0.05 | 0.981 | I 92% |
| 54 | 3.07 to 3.17 | 0.82 | 0.07 | 0.979 | I 100% |
| 55 | 3.11 to 3.19 | 0.78 | 0.07 | 0.979 | I 100% |
| 56 | 3.15 to 3.20 | 0.76 | 0.05 | 0.979 | I 100% |
| 57 | 3.17 to 3.25 | 0.81 | 0.07 | 0.978 | I 100% |
| 58 | 3.21 to 3.30 | 0.86 | 0.08 | 0.978 | I 100% |
| 59 | 3.41 to 3.51 | 0.56 | 0.01 | 0.975 | I 98% |
| 60 | 3.45 to 3.53 | 0.58 | 0.05 | 0.974 | I 98% |
| 61 | 3.57 to 4.03 | 1.15 | 0.19 | 0.970 | Te 43% |
| 62 | 4.09 to 4.87 | 0.55 | 0.18 | 0.959 | Te 58% |
| 63 | 4.92 to 5.10 | 0.58 | 0.57 | 0.948 | I 44% |
| 64 | 5.03 to 5.14 | 0.57 | 0.42 | 0.947 | I 42% |
| 65 | 5.09 to 5.19 | 1.31 | 0.46 | 0.945 | Mg 64% |
| 66 | 5.15 to 5.26 | 1.19 | 0.47 | 0.944 | Mg 59% |
| 67 | 5.18 to 5.28 | 1.36 | 0.31 | 0.943 | Mg 73% |
| 68 | 5.25 to 5.33 | 1.33 | 0.22 | 0.942 | Mg 76% |
| 69 | 5.28 to 5.37 | 1.20 | 0.35 | 0.942 | Mg 71% |
| 70 | 5.32 to 5.42 | 1.22 | 0.33 | 0.941 | Mg 74% |
| 71 | 5.38 to 5.58 | 1.03 | 0.44 | 0.939 | Mg 60% |
| 72 | 5.43 to 5.73 | 0.81 | 0.43 | 0.937 | Mg 45% |
| 73 | 5.55 to 6.06 | 1.11 | 0.28 | 0.932 | Mg 79% |
| 74 | 5.76 to 6.15 | 1.06 | 0.14 | 0.928 | Mg 87% |
| 75 | 5.86 to 6.22 | 0.99 | 0.14 | 0.926 | Mg 84% |
| 76 | 5.93 to 6.31 | 0.94 | 0.13 | 0.923 | Mg 81% |
| 77 | 5.98 to 6.74 | 0.89 | 0.12 | 0.920 | Mg 80% |
| 78 | 6.13 to 6.98 | 0.85 | 0.12 | 0.912 | Mg 87% |
| 79 | 6.69 to 7.18 | 0.70 | 0.17 | 0.902 | Mg 89% |
| 80 | 6.87 to 7.39 | 0.64 | 0.11 | 0.898 | Mg 88% |
| 81 | 7.01 to 7.46 | 0.70 | 0.08 | 0.895 | Mg 91% |
| 82 | 7.18 to 7.59 | 0.69 | 0.05 | 0.890 | Mg 93% |
| 83 | 7.27 to 7.76 | 0.68 | 0.05 | 0.885 | Mg 93% |
| 84 | 7.67 to 8.33 | 0.69 | 0.06 | 0.878 | Mg 93% |

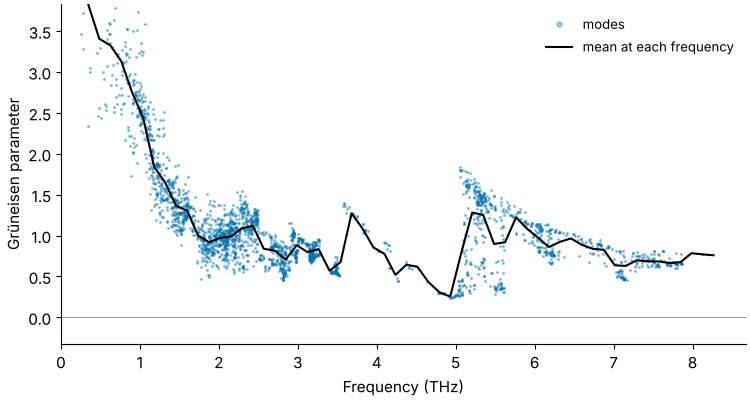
The volume Grüneisen parameters of 2,500 modes of S1 picked at random from the mesh, of which 15 lie outside the plot. A positive one softens as the crystal swells. Modes with a negative one hold 0.0% of the heat capacity at 300 K.

### Expansion to first order

Warming at a fixed cell builds up a thermal pressure, positive in compression, whose slope with temperature is Σ c·γᵢ/V over the modes, where c is a mode's heat capacity. Letting the cell yield turns that into α = S·Σ c·γ/V. At 300 K, Cv = 2.9157 k per atom and V = 36.094 Å³ per atom, so Cv/V = 1.1153 MPa/K.

| Direction | γ, weighted by heat capacity | Thermal pressure's slope (MPa/K) | α (10⁻⁶/K) |
| --- | --- | --- | --- |
| xx | 1.337 | 1.491 | 24.26 |
| yy | 1.321 | 1.473 | 24.70 |
| zz | 0.925 | 1.032 | 30.90 |
| yz | 0.002 | 0.002 | 0.39 |
| xz | −0.001 | −0.001 | 0.80 |
| xy | −0.001 | −0.001 | −0.01 |

The first three add up to a volume coefficient of 79.9×10⁻⁶/K, and the shears are engineering strains. The tensor's principal values are 24.2, 24.7, 30.9×10⁻⁶/K. Zero-point motion alone swells the static cell by 0.49% in volume. The heat capacity at constant pressure adds T·V·α·C·α, which is 0.0819 k per atom at 300 K.

| T (K) | γ = αBV/Cv | α along a (10⁻⁶/K) | along b | along c | α volume | Volume over the static one (%) | Cp (J/(K mol of atoms)) |
| --- | --- | --- | --- | --- | --- | --- | --- |
| 30 | 1.535 | 9.98 | 9.76 | 17.38 | 38.14 | 0.540 | 8.394 |
| 40 | 1.394 | 12.75 | 12.68 | 20.71 | 47.25 | 0.583 | 11.462 |
| 50 | 1.316 | 14.84 | 14.89 | 22.94 | 53.85 | 0.634 | 13.848 |
| 75 | 1.219 | 18.40 | 18.63 | 26.09 | 64.30 | 0.783 | 17.898 |
| 100 | 1.175 | 20.50 | 20.82 | 27.64 | 70.09 | 0.951 | 20.294 |
| 125 | 1.151 | 21.79 | 22.14 | 28.49 | 73.50 | 1.131 | 21.775 |
| 150 | 1.137 | 22.61 | 22.98 | 29.00 | 75.64 | 1.318 | 22.738 |
| 200 | 1.122 | 23.52 | 23.91 | 29.56 | 78.00 | 1.703 | 23.872 |
| 250 | 1.115 | 23.99 | 24.38 | 29.83 | 79.19 | 2.096 | 24.509 |
| 300 | 1.111 | 24.26 | 24.65 | 29.98 | 79.86 | 2.494 | 24.923 |
| 350 | 1.109 | 24.42 | 24.81 | 30.08 | 80.28 | 2.894 | 25.226 |
| 400 | 1.107 | 24.53 | 24.92 | 30.14 | 80.55 | 3.296 | 25.467 |
| 450 | 1.106 | 24.61 | 25.00 | 30.18 | 80.74 | 3.700 | 25.670 |
| 500 | 1.105 | 24.66 | 25.05 | 30.21 | 80.88 | 4.104 | 25.850 |
| 600 | 1.104 | 24.73 | 25.13 | 30.25 | 81.06 | 4.913 | 26.168 |

Under 30 K the mesh is too coarse for the few modes that count. By 700 K the strain from warming has passed 1.7% in the mean or 3% in one direction, and a theory of first order gives no value.

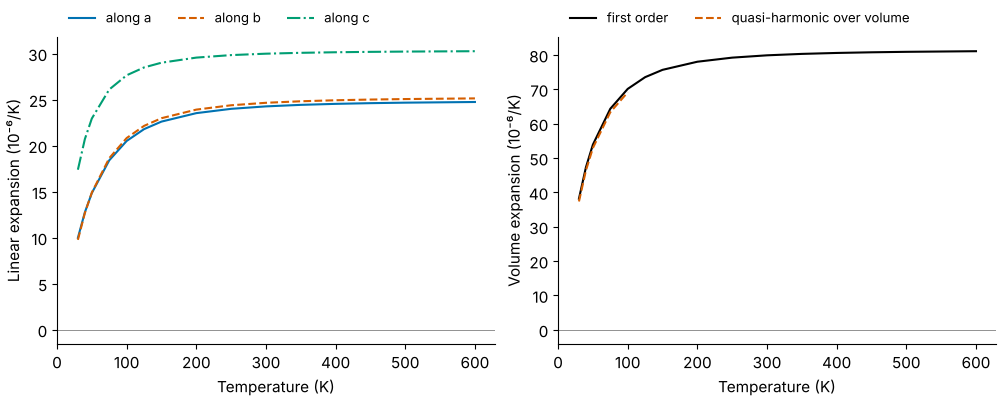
The coefficients of thermal expansion of S1, along the conventional cell's axes to first order (left) and of its volume (right). The first-order curves end before the strain from warming passes 1.7% in the mean or 3% in one direction. The quasi-harmonic curve ends where its least free energy leaves the volumes in the fit, or at 1,000 K.

### The quasi-harmonic approximation over volume

At each of these volumes the cell's shape and the atoms were relaxed in the static potential, and the phonons were calculated again. Energies are in meV per atom, the static one being measured from the static minimum.

| Change (%) | Volume (Å³/atom) | Static energy | Static pressure (GPa) | Lowest mode (THz) | Mean (THz) | Phonons' free energy at 0 K | 300 K | 600 K | 900 K | In the fit |
| --- | --- | --- | --- | --- | --- | --- | --- | --- | --- | --- |
| −3.5 | 34.831 | 2.40 | 0.644 | 0.12 | 3.260 | 20.23 | −63.67 | −236.64 | −449.80 | yes |
| −2.0 | 35.373 | 0.75 | 0.343 | 0.11 | 3.212 | 19.93 | −65.07 | −239.40 | −453.93 | yes |
| −1.0 | 35.734 | 0.18 | 0.163 | 0.11 | 3.182 | 19.74 | −65.98 | −241.18 | −456.59 | yes |
| 0.0 | 36.094 | 0.00 | 0.000 | 0.10 | 3.154 | 19.56 | −66.85 | −242.90 | −459.15 | yes |
| 1.0 | 36.455 | 0.17 | −0.148 | 0.09 | 3.127 | 19.40 | −67.68 | −244.52 | −461.57 | yes |
| 2.0 | 36.816 | 0.65 | −0.280 | 0.01i | 3.103 | 19.25 | −68.47 | −246.08 | −463.89 | no |
| 3.5 | 37.358 | 1.90 | −0.454 | 0.10i | 3.069 | 19.04 | −69.58 | −248.26 | −467.16 | no |
| 5.0 | 37.899 | 3.69 | −0.601 | 0.14i | 3.040 | 18.86 | −70.57 | −250.19 | −470.02 | no |
| 7.0 | 38.621 | 6.77 | −0.757 | 0.18i | 3.007 | 18.65 | −71.75 | −252.50 | −473.46 | no |
| 9.5 | 39.523 | 11.44 | −0.885 | 0.25i | 2.968 | 18.41 | −73.33 | −255.55 | −477.96 | no |

Modes that are imaginary or under 0.1 THz are left out of the sums, and take their entropy with them. So the fit uses the longest run of volumes round the static one in which a real lowest mode keeps a third of its frequency, the share that is left out changes by under 0.05%, the cell relaxed, and the results lie on smooth curves.

The static energy is fitted by a third-order Birch–Murnaghan curve, which gives the calculated pressures within 0.01 GPa, and the phonons' free energy by a parabola, which misses it at 300 K by at most 0.006 meV per atom. Their sum F is least at the equilibrium volume. There B = V·∂²F/∂V², α = (∂s/∂V)/B with s the entropy, and Cp = Cv + T·V·B·α².

| T (K) | Volume (Å³/atom) | B (GPa) | α volume (10⁻⁶/K) | The same to first order | Cp (J/(K mol of atoms)) |
| --- | --- | --- | --- | --- | --- |
| 0 | 36.2699 | 15.3 | 0.0 | 0.0 | 0.000 |
| 50 | 36.3214 | 15.2 | 52.9 | 53.9 | 13.902 |
| 75 | 36.3746 | 15.0 | 63.3 | 64.3 | 17.946 |
| 100 | 36.4351 | 14.9 | 69.1 | 70.1 | 20.330 |

By 125 K the least free energy has left the volumes in the fit, and no value is given.

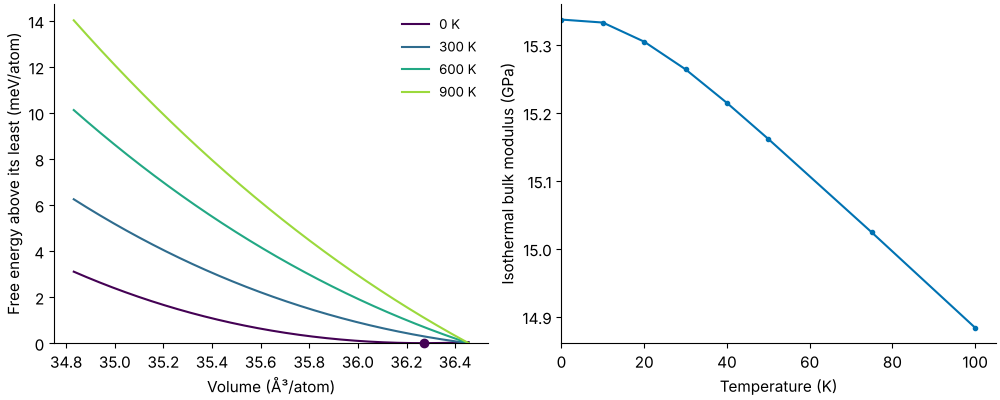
The fitted quasi-harmonic free energy of S1 against volume, each curve measured from its own lowest value, with a dot on each minimum that lies inside the range (left). The bulk modulus is the curvature at the minimum (right).

### Error bars

The first-order calculation was repeated with a supercell of 84 atoms, a mesh of 10×6×4 and strains of ±1.0%. Its lowest mode is 0.33i THz. At 300 K the two runs give the following.

| Run | α along a (10⁻⁶/K) | along b | along c | α volume | γ = αBV/Cv | Static B (GPa) | Cp (J/(K mol of atoms)) | Entropy (J/(K mol of atoms)) |
| --- | --- | --- | --- | --- | --- | --- | --- | --- |
| Main | 24.26 | 24.65 | 29.98 | 79.86 | 1.11 | 15.52 | 24.92 | 47.16 |
| Repeated | 24.33 | 24.30 | 31.27 | 80.63 | 1.12 | 15.53 | 24.91 | 47.11 |

The route over volume ends at 100 K, so the two theories' difference there is carried to 300 K in proportion to the temperature.

The potential was tested against r²SCAN+rVV10 in a cell of 28 atoms of S1, at rest and with every atom moved at random by about 0.06 Å along each axis, one way and then the opposite way. The part of the forces that changes sign is harmonic, and the part that keeps its sign is anharmonic.

| Part | DFT's rms force (eV/Å) | The potential's over DFT's, by least squares | Rms miss |
| --- | --- | --- | --- |
| Harmonic | 0.3180 | 0.97 | 4% |
| Anharmonic | 0.0527 | 0.98 | 4% |

Scaling each set of constants to match DFT gives a further row. The expansion goes as the cubic constants over the square of the harmonic ones, γ as their plain ratio, B as the harmonic ones, and the entropy as −1.5R times their logarithm.

| Value | Source | Arithmetic | Change |
| --- | --- | --- | --- |
| Volume expansion, first order (10⁻⁶/K) | supercell, mesh and strain | 80.63 − 79.86 | 0.77 |
| Volume expansion, first order (10⁻⁶/K) | the two theories | (69.11 − 70.09) × 300/100 | −2.94 |
| Volume expansion, first order (10⁻⁶/K) | the potential against DFT | 79.86 × (0.97²/0.98 − 1) | −3.19 |
| Grüneisen parameter, αBV/Cv | supercell, mesh and strain | 1.12 − 1.11 | 0.01 |
| Grüneisen parameter, αBV/Cv | the two theories | −2.94 × 0.0139, which is BV/Cv in 10⁶ K | −0.04 |
| Grüneisen parameter, αBV/Cv | the potential against DFT | 1.11 × (0.97/0.98 − 1) | −0.01 |
| Cp (J/(K mol of atoms)) | supercell, mesh and strain | 24.91 − 24.92 | −0.01 |
| Cp (J/(K mol of atoms)) | the expansion's bar | 2 × 4.41/79.86 × 0.68, which is Cp − Cv | 0.08 |
| Vibrational entropy (J/(K mol of atoms)) | supercell, mesh and strain | 47.11 − 47.16 | −0.05 |
| Vibrational entropy (J/(K mol of atoms)) | the potential against DFT | 1.5R × ln 0.97 | −0.38 |
| Static bulk modulus (GPa) | supercell, mesh and strain | 15.53 − 15.52 | 0.01 |
| Static bulk modulus (GPa) | the potential against DFT | 15.52 × (1/0.97 − 1) | 0.48 |

A value's bar is the root of the sum of the squares of its changes, and at least one in the last place that is printed.

## The polymorph's values

| At 300 K | Value | Error bar | The bar covers |
| --- | --- | --- | --- |
| Volume expansion, first order (10⁻⁶/K) | 79.9 | ±4.4 | supercell, mesh and strain; the two theories; the potential against DFT |
| Grüneisen parameter, αBV/Cv | 1.11 | ±0.04 | supercell, mesh and strain; the two theories; the potential against DFT |
| Cp (J/(K mol of atoms)) | 24.92 | ±0.08 | supercell, mesh and strain; the expansion's bar |
| Vibrational entropy (J/(K mol of atoms)) | 47.16 | ±0.38 | supercell, mesh and strain; the potential against DFT |
| Static bulk modulus (GPa) | 15.5 | ±0.5 | supercell, mesh and strain; the potential against DFT |
| Cp (J/(g K)) | 0.237 | ±0.001 | supercell, mesh and strain; the expansion's bar |
| Debye temperature of the hot limit, from the mean square frequency (K) | 229 | not calculated | nothing |

The linear expansion of S1 at 300 K, to first order and in 10⁻⁶/K, is:

| Run | Along a | Along b | Along c | Least principal value | Middle | Greatest |
| --- | --- | --- | --- | --- | --- | --- |
| Main | 24.3 | 24.6 | 30.0 | 24.2 | 24.7 | 30.9 |
| Repeated with other settings | 24.3 | 24.3 | 31.3 | 24.1 | 24.3 | 32.2 |

As a test, six supercells were drawn from the harmonic phonons' own distribution of displacements, with zero-point motion. This is the rms force that the harmonic constants miss in them, as a share of the whole, at the first of 100, 300 and 600 K where it passes 40%. A large share need not shift an element's mean frequency much.

| T (K) | All atoms of S1 | Mg | Te | I |
| --- | --- | --- | --- | --- |
| 600 | 43% | 48% | 36% | 42% |

No bar covers anharmonicity beyond the quasi-harmonic level or the functional's error. The test against DFT enters only as overall ratios of the forces in a fixed cell, and strains nothing, so the potential's error can be far over these bars, most of all in the bulk modulus. With the force constants interpolated between the supercell's own wave vectors, S1 has imaginary modes down to 0.09i THz, which are left out of any sum that meets them. At q = (0, 0, 1/4) in the conventional cell's reciprocal axes, interpolation gives 0.09i THz, and a supercell that holds that wave vector gives 0.19 THz. So that mode is an artefact of the interpolation. In S1 43% of the rms force at 600 K isn't harmonic, so its values at that temperature and above are rough. No separate long-range electric term is added to the phonons, so the splitting of longitudinal from transverse optical modes is missing at Γ and rough near it. Values above room temperature assume that the phase survives.
